# The statistical mechanics of AgB3PbF12

The nominal charges in AgB3PbF12 are Ag +1, B +3, Pb +2 and F -1. This works out the orderings within each of its polymorphs, which polymorph is lowest at each temperature, and whether it would split into other compounds. These energies come from a learned interatomic potential, not from DFT, and are for static structures at zero pressure. Heights are in meV per atom above the lowest state that the search found. A structure is given by its space group, its conventional cell in Å and degrees, and one atom of each site, with its Wyckoff position and fractional coordinates. Wave vectors and meshes refer to the primitive cell that was calculated, which isn't always the one printed. An atom's neighbours are those within 1.2 times the distance of its nearest, with each distance scaled by the two atoms' covalent radii, and any within the sum of those radii.

## Exchanges

The energy in eV to exchange two atoms and relax, from the cheapest to the dearest exchange tried:
In S1, in a cell of 34 atoms: B with Ag, 2.52 to 7.98; B with Pb, 2.75 to 4.52; Ag with Pb, 0.87.
In S2, in a cell of 34 atoms: B with Ag, 2.44 to 7.86; B with Pb, 2.62 to 10.77; Ag with Pb, 0.87 to 0.99.
In S3, in a cell of 34 atoms: B with Ag, 4.54; B with Pb, 2.53 to 7.03; Ag with Pb, 0.86.
In S4, in a cell of 34 atoms: B with Ag, 2.47 to 8.42; B with Pb, 2.46 to 11.84; Ag with Pb, 0.44 to 0.84.
In S5, in a cell of 34 atoms: B with Ag, 2.23 to 8.07; B with Pb, 3.14 to 11.38; Ag with Pb, 0.51.
In S6, in a cell of 34 atoms: B with Ag, 2.73 to 8.94; B with Pb, 2.97 to 11.18; Ag with Pb, 0.46.

## Framework F1

Framework F1 was taken from state S4. In its cell of 34 atoms, Ag and Pb share sites, which gives 6 arrangements. With the shared sites taken as alike it has space group P-1, and 2 symmetry operations map the cell on itself. Symmetry leaves 4 distinct ones, and all were relaxed. In 1 the atoms left the framework as they relaxed.

At 300 K, kT = 0.02585 eV. For F1, the 4 largest terms g exp(−ΔE/kT), with ΔE in eV for the cell of 34 atoms above its lowest ordering, and g the number of arrangements that an ordering stands for:
1 × exp(−0.0000/0.02585) = 1
2 × exp(−0.4416/0.02585) = 7.632e-08
1 × exp(−0.4856/0.02585) = 6.967e-09
2 × exp(−0.8356/0.02585) = 1.836e-14
Z = 1, so F = −kT ln Z = 0.0000 eV for the cell, or 0.00 meV/atom. The mean ΔE is 0.0000 eV, so S = ln Z + ⟨ΔE⟩/kT = 0.000 + 0.000 = 0.000 k for the cell, against ln 6 = 1.792 k for a random arrangement.

At 900 K, kT = 0.07756 eV. For F1, the 4 largest terms g exp(−ΔE/kT), with ΔE in eV for the cell of 34 atoms above its lowest ordering, and g the number of arrangements that an ordering stands for:
1 × exp(−0.0000/0.07756) = 1
2 × exp(−0.4416/0.07756) = 0.006733
1 × exp(−0.4856/0.07756) = 0.00191
2 × exp(−0.8356/0.07756) = 4.188e-05
Z = 1.009, so F = −kT ln Z = -0.0007 eV for the cell, or -0.02 meV/atom. The mean ΔE is 0.0039 eV, so S = ln Z + ⟨ΔE⟩/kT = 0.009 + 0.050 = 0.059 k for the cell, against ln 6 = 1.792 k for a random arrangement.

For F1 against temperature: the mean energy and the free energy of the arrangements (meV/atom above the lowest state, without vibrations), their entropy and heat capacity (k per atom), the lowest ordering's share, and the Warren–Cowley parameters of nearest shared sites (Ag-Pb), which are negative where unlike neighbours are commoner than by chance. Where the atoms' sizes differ much, that shell can miss the longer bonds, and since the parameters are normalised by the overall composition they can then pass their usual bounds. An ordering's symmetry copies count as arrangements here. A random arrangement's entropy is 0.053 k per atom.
100 K: E +4.2, F +4.2, S 0.000, C 0.000, lowest 100%, α 0.11
200 K: E +4.2, F +4.2, S 0.000, C 0.000, lowest 100%, α 0.11
300 K: E +4.2, F +4.2, S 0.000, C 0.000, lowest 100%, α 0.11
450 K: E +4.2, F +4.2, S 0.000, C 0.000, lowest 100%, α 0.11
600 K: E +4.2, F +4.2, S 0.000, C 0.001, lowest 100%, α 0.11
750 K: E +4.2, F +4.2, S 0.001, C 0.004, lowest 100%, α 0.11
900 K: E +4.3, F +4.1, S 0.002, C 0.009, lowest 99%, α 0.11
1050 K: E +4.4, F +4.1, S 0.004, C 0.015, lowest 98%, α 0.11
1200 K: E +4.7, F +4.1, S 0.006, C 0.021, lowest 96%, α 0.11
1500 K: E +5.3, F +3.8, S 0.012, C 0.030, lowest 92%, α 0.10; 2.1% has left the framework
1800 K: E +6.2, F +3.5, S 0.018, C 0.035, lowest 86%, α 0.09; 3.7% has left the framework

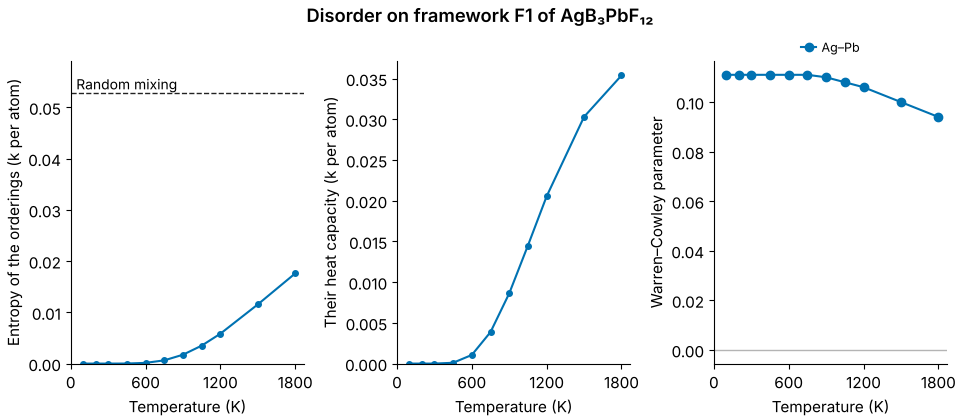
The orderings of framework F1 in equilibrium, without vibrations. Their entropy is 0.000 k per atom at 300 K and 0.002 at 900 K, against 0.053 for random mixing. A negative Warren–Cowley parameter means that unlike neighbours are commoner than by chance.

The lowest ordering of F1:
P1; a 4.942, b 9.173, c 10.273, α 90.5, β 91.0, γ 90.3
Ag 0.333 0.886 0.796
Ag 0.718 0.114 0.204
B 0.821 0.311 0.488
B 0.233 0.689 0.512
B 0.234 0.335 0.127
B 0.810 0.159 0.846
B 0.817 0.665 0.873
B 0.241 0.841 0.154
Pb 0.309 0.384 0.753
Pb 0.743 0.616 0.247
F 0.808 0.314 0.846
F 0.638 0.593 0.786
F 0.632 0.374 0.571
F 0.423 0.626 0.430
F 0.979 0.399 0.131
F 0.243 0.686 0.154
F 0.161 0.586 0.606
F 0.052 0.275 0.560
F 0.066 0.117 0.805
F 0.414 0.407 0.213
F 0.073 0.601 0.869
F 0.441 0.887 0.243
F 0.340 0.812 0.573
F 0.217 0.190 0.164
F 0.758 0.106 0.968
F 0.294 0.893 0.032
F 0.835 0.810 0.836
F 0.713 0.189 0.427
F 0.003 0.725 0.439
F 0.335 0.344 0.001
F 0.609 0.113 0.757
F 0.985 0.883 0.195
F 0.716 0.656 0.999
F 0.892 0.414 0.394
Ag has 6 F at 2.39–2.61 Å; B has 4 F at 1.37–1.42 Å; Pb has 10 F at 2.48–2.91 Å.
Volume 13.70 Å³/atom. Energy +4.2 meV/atom.

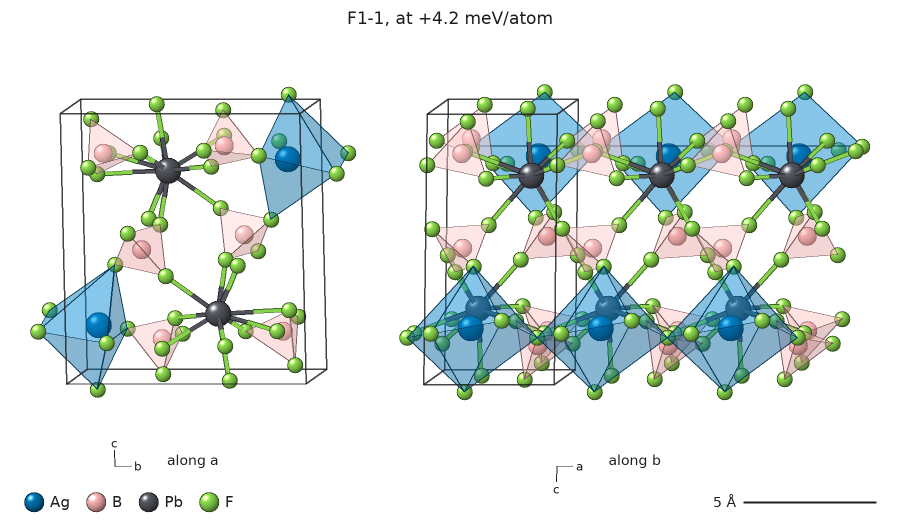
F1-1, at +4.2 meV/atom, seen along a (left) and along b (right), with its conventional cell outlined. Polyhedra are drawn round Ag and B.

The special quasirandom structure of F1, relaxed:
P1; a 4.941, b 9.065, c 10.352, α 94.2, β 90.0, γ 91.2
Ag 0.724 0.116 0.192
Ag 0.302 0.374 0.749
B 0.811 0.319 0.491
B 0.226 0.730 0.511
B 0.237 0.328 0.114
B 0.812 0.141 0.834
B 0.822 0.653 0.887
B 0.243 0.834 0.163
Pb 0.347 0.865 0.796
Pb 0.743 0.602 0.258
F 0.801 0.290 0.829
F 0.631 0.598 0.797
F 0.606 0.379 0.568
F 0.406 0.642 0.437
F 0.976 0.384 0.136
F 0.245 0.678 0.169
F 0.154 0.662 0.623
F 0.030 0.283 0.564
F 0.085 0.096 0.817
F 0.415 0.392 0.211
F 0.075 0.596 0.868
F 0.430 0.896 0.251
F 0.352 0.865 0.553
F 0.225 0.176 0.127
F 0.712 0.094 0.950
F 0.316 0.868 0.038
F 0.847 0.810 0.866
F 0.717 0.197 0.414
F 0.997 0.754 0.438
F 0.329 0.359 0.994
F 0.657 0.067 0.733
F 0.982 0.880 0.190
F 0.730 0.640 0.011
F 0.899 0.430 0.406
Ag has 7 or 8 F at 2.35–2.86 Å (uncounted ones from 2.95); B has 4 F at 1.37–1.45 Å; Pb has 8 or 9 F at 2.40–2.90 Å (uncounted ones from 2.89).
Volume 13.60 Å³/atom. Energy +17.0 meV/atom.

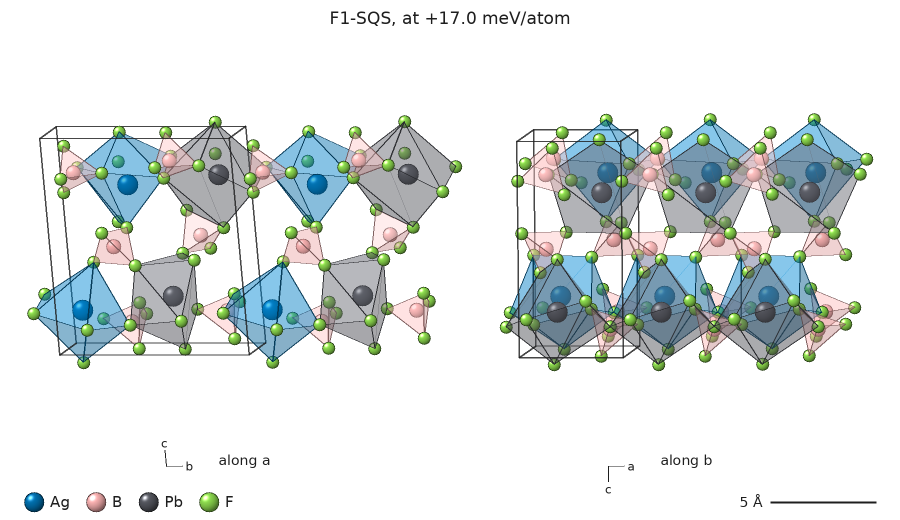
F1-SQS, at +17.0 meV/atom, seen along a (left) and along b (right), with its conventional cell outlined. Polyhedra are drawn round Ag, B and Pb.

## Framework F2

Framework F2 was taken from state S5. In its cell of 34 atoms, Ag and Pb share sites, which gives 6 arrangements. With the shared sites taken as alike it has space group P-1, and 2 symmetry operations map the cell on itself. Symmetry leaves 4 distinct ones, and all were relaxed.

At 300 K, kT = 0.02585 eV. For F2, the 4 largest terms g exp(−ΔE/kT), with ΔE in eV for the cell of 34 atoms above its lowest ordering, and g the number of arrangements that an ordering stands for:
1 × exp(−0.0000/0.02585) = 1
2 × exp(−0.4061/0.02585) = 3.016e-07
2 × exp(−0.4451/0.02585) = 6.673e-08
1 × exp(−0.5745/0.02585) = 2.233e-10
Z = 1, so F = −kT ln Z = 0.0000 eV for the cell, or 0.00 meV/atom. The mean ΔE is 0.0000 eV, so S = ln Z + ⟨ΔE⟩/kT = 0.000 + 0.000 = 0.000 k for the cell, against ln 6 = 1.792 k for a random arrangement.

At 900 K, kT = 0.07756 eV. For F2, the 4 largest terms g exp(−ΔE/kT), with ΔE in eV for the cell of 34 atoms above its lowest ordering, and g the number of arrangements that an ordering stands for:
1 × exp(−0.0000/0.07756) = 1
2 × exp(−0.4061/0.07756) = 0.01065
2 × exp(−0.4451/0.07756) = 0.006439
1 × exp(−0.5745/0.07756) = 0.0006067
Z = 1.018, so F = −kT ln Z = -0.0014 eV for the cell, or -0.04 meV/atom. The mean ΔE is 0.0074 eV, so S = ln Z + ⟨ΔE⟩/kT = 0.018 + 0.095 = 0.113 k for the cell, against ln 6 = 1.792 k for a random arrangement.

For F2 against temperature: the mean energy and the free energy of the arrangements (meV/atom above the lowest state, without vibrations), their entropy and heat capacity (k per atom), the lowest ordering's share, and the Warren–Cowley parameters of nearest shared sites (Ag-Pb), which are negative where unlike neighbours are commoner than by chance. Where the atoms' sizes differ much, that shell can miss the longer bonds, and since the parameters are normalised by the overall composition they can then pass their usual bounds. An ordering's symmetry copies count as arrangements here. A random arrangement's entropy is 0.053 k per atom.
100 K: E +4.3, F +4.3, S 0.000, C 0.000, lowest 100%, α -0.33
200 K: E +4.3, F +4.3, S 0.000, C 0.000, lowest 100%, α -0.33
300 K: E +4.3, F +4.3, S 0.000, C 0.000, lowest 100%, α -0.33
450 K: E +4.3, F +4.3, S 0.000, C 0.000, lowest 100%, α -0.33
600 K: E +4.4, F +4.3, S 0.000, C 0.002, lowest 100%, α -0.33
750 K: E +4.4, F +4.3, S 0.001, C 0.007, lowest 99%, α -0.33
900 K: E +4.6, F +4.3, S 0.003, C 0.015, lowest 98%, α -0.33
1050 K: E +4.8, F +4.2, S 0.006, C 0.024, lowest 96%, α -0.34
1200 K: E +5.2, F +4.1, S 0.010, C 0.032, lowest 93%, α -0.34
1500 K: E +6.1, F +3.8, S 0.018, C 0.040, lowest 86%, α -0.34
1800 K: E +7.2, F +3.2, S 0.026, C 0.041, lowest 78%, α -0.34

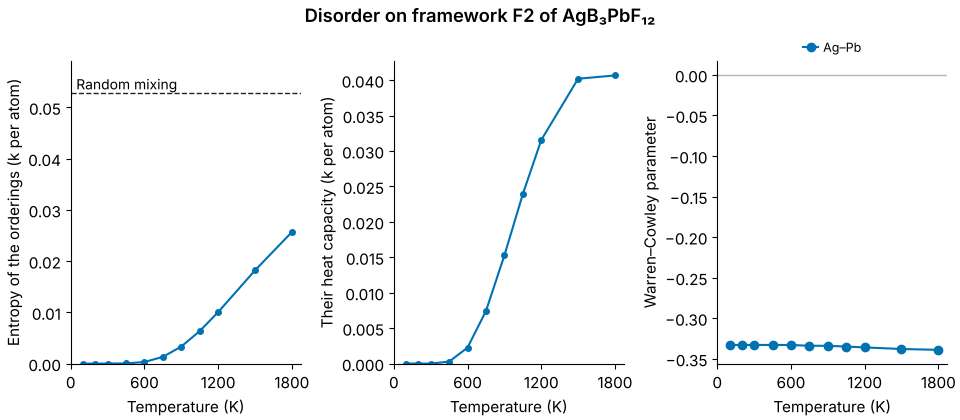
The orderings of framework F2 in equilibrium, without vibrations. Their entropy is 0.000 k per atom at 300 K and 0.003 at 900 K, against 0.053 for random mixing. A negative Warren–Cowley parameter means that unlike neighbours are commoner than by chance.

The lowest ordering of F2:
P-1; a 6.367, b 7.431, c 9.770, α 107.4, β 100.3, γ 90.9
Ag 2i 0.258 0.662 0.078
B 2i 0.234 0.147 0.965
B 2i 0.320 0.554 0.730
B 2i 0.266 0.776 0.423
Pb 2i 0.158 0.228 0.331
F 2i 0.553 0.818 0.031
F 2i 0.610 0.580 0.204
F 2i 0.800 0.408 0.669
F 2i 0.134 0.320 0.004
F 2i 0.825 0.337 0.191
F 2i 0.866 0.165 0.476
F 2i 0.491 0.672 0.729
F 2i 0.478 0.787 0.490
F 2i 0.868 0.962 0.173
F 2i 0.754 0.106 0.669
F 2i 0.790 0.944 0.930
F 2i 0.792 0.530 0.413
Ag has 7 F at 2.37–2.76 Å; B has 4 F at 1.37–1.42 Å; Pb has 9 F at 2.56–2.71 Å.
Volume 12.73 Å³/atom. Energy +4.3 meV/atom.

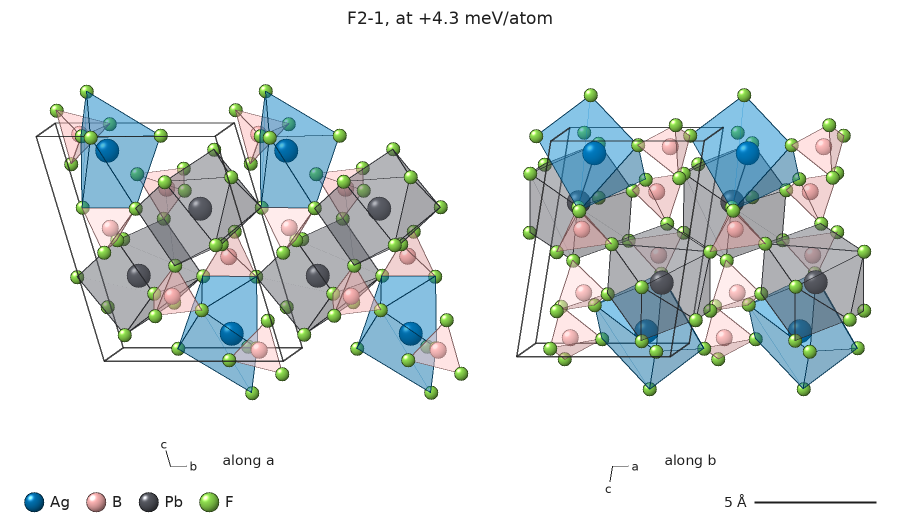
F2-1, at +4.3 meV/atom, seen along a (left) and along b (right), with its conventional cell outlined. Polyhedra are drawn round Ag, B and Pb.

The special quasirandom structure of F2, relaxed:
P1; a 6.409, b 7.419, c 9.745, α 75.7, β 81.0, γ 85.1
Ag 0.743 0.275 0.106
Ag 0.816 0.727 0.362
B 0.762 0.810 0.002
B 0.688 0.433 0.740
B 0.737 0.200 0.432
B 0.245 0.185 0.995
B 0.308 0.578 0.255
B 0.270 0.798 0.569
Pb 0.242 0.701 0.920
Pb 0.175 0.281 0.634
F 0.450 0.177 0.019
F 0.376 0.465 0.159
F 0.204 0.626 0.665
F 0.842 0.624 0.046
F 0.603 0.568 0.813
F 0.782 0.373 0.341
F 0.185 0.371 0.923
F 0.166 0.715 0.188
F 0.150 0.848 0.462
F 0.552 0.813 0.982
F 0.526 0.342 0.711
F 0.521 0.201 0.490
F 0.106 0.133 0.117
F 0.474 0.657 0.286
F 0.483 0.782 0.526
F 0.886 0.886 0.873
F 0.821 0.306 0.824
F 0.863 0.162 0.542
F 0.236 0.929 0.660
F 0.227 0.074 0.897
F 0.195 0.473 0.381
F 0.774 0.066 0.353
F 0.782 0.905 0.104
F 0.817 0.514 0.613
Ag has 8 or 9 F at 2.41–2.94 Å; B has 4 F at 1.35–1.45 Å; Pb has 9 or 10 F at 2.43–2.76 Å.
Volume 13.03 Å³/atom. Energy +17.4 meV/atom.

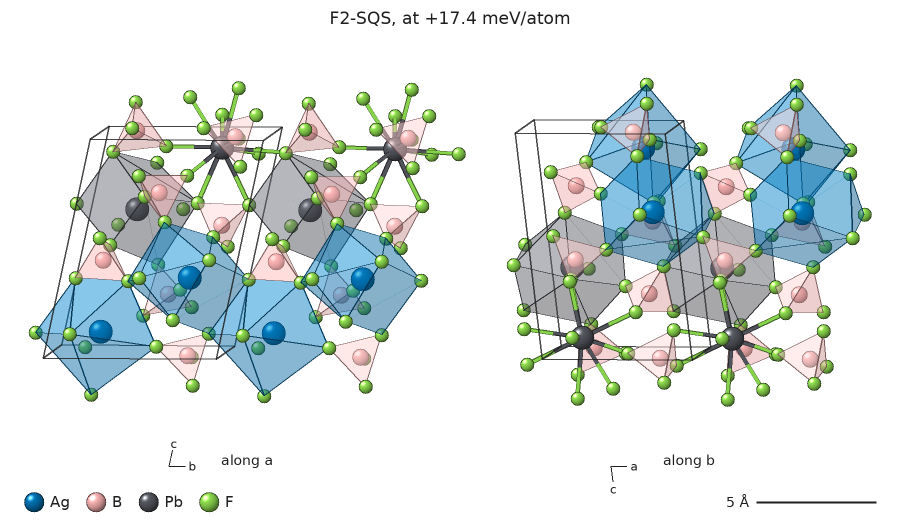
F2-SQS, at +17.4 meV/atom, seen along a (left) and along b (right), with its conventional cell outlined. Polyhedra are drawn round Ag, B and Pb where four to nine neighbours enclose it.

## Framework F3

Framework F3 was taken from state S6. In its cell of 34 atoms, Ag and Pb share sites, which gives 6 arrangements. With the shared sites taken as alike it has space group P-1, and 2 symmetry operations map the cell on itself. Symmetry leaves 4 distinct ones, and all were relaxed.

At 300 K, kT = 0.02585 eV. For F3, the 4 largest terms g exp(−ΔE/kT), with ΔE in eV for the cell of 34 atoms above its lowest ordering, and g the number of arrangements that an ordering stands for:
1 × exp(−0.0000/0.02585) = 1
2 × exp(−0.4724/0.02585) = 2.315e-08
2 × exp(−0.4744/0.02585) = 2.142e-08
1 × exp(−0.4648/0.02585) = 1.554e-08
Z = 1, so F = −kT ln Z = 0.0000 eV for the cell, or 0.00 meV/atom. The mean ΔE is 0.0000 eV, so S = ln Z + ⟨ΔE⟩/kT = 0.000 + 0.000 = 0.000 k for the cell, against ln 6 = 1.792 k for a random arrangement.

At 900 K, kT = 0.07756 eV. For F3, the 4 largest terms g exp(−ΔE/kT), with ΔE in eV for the cell of 34 atoms above its lowest ordering, and g the number of arrangements that an ordering stands for:
1 × exp(−0.0000/0.07756) = 1
2 × exp(−0.4724/0.07756) = 0.004524
2 × exp(−0.4744/0.07756) = 0.004409
1 × exp(−0.4648/0.07756) = 0.002495
Z = 1.011, so F = −kT ln Z = -0.0009 eV for the cell, or -0.03 meV/atom. The mean ΔE is 0.0053 eV, so S = ln Z + ⟨ΔE⟩/kT = 0.011 + 0.069 = 0.080 k for the cell, against ln 6 = 1.792 k for a random arrangement.

For F3 against temperature: the mean energy and the free energy of the arrangements (meV/atom above the lowest state, without vibrations), their entropy and heat capacity (k per atom), the lowest ordering's share, and the Warren–Cowley parameters of nearest shared sites (Ag-Pb), which are negative where unlike neighbours are commoner than by chance. Where the atoms' sizes differ much, that shell can miss the longer bonds, and since the parameters are normalised by the overall composition they can then pass their usual bounds. An ordering's symmetry copies count as arrangements here. A random arrangement's entropy is 0.053 k per atom.
100 K: E +4.4, F +4.4, S 0.000, C 0.000, lowest 100%, α -0.20
200 K: E +4.4, F +4.4, S 0.000, C 0.000, lowest 100%, α -0.20
300 K: E +4.4, F +4.4, S 0.000, C 0.000, lowest 100%, α -0.20
450 K: E +4.4, F +4.4, S 0.000, C 0.000, lowest 100%, α -0.20
600 K: E +4.4, F +4.4, S 0.000, C 0.001, lowest 100%, α -0.20
750 K: E +4.4, F +4.4, S 0.001, C 0.005, lowest 100%, α -0.20
900 K: E +4.5, F +4.4, S 0.002, C 0.012, lowest 99%, α -0.20
1050 K: E +4.8, F +4.3, S 0.005, C 0.021, lowest 97%, α -0.19
1200 K: E +5.1, F +4.2, S 0.008, C 0.029, lowest 95%, α -0.18
1500 K: E +6.0, F +3.9, S 0.016, C 0.040, lowest 88%, α -0.15
1800 K: E +7.1, F +3.4, S 0.024, C 0.042, lowest 81%, α -0.11

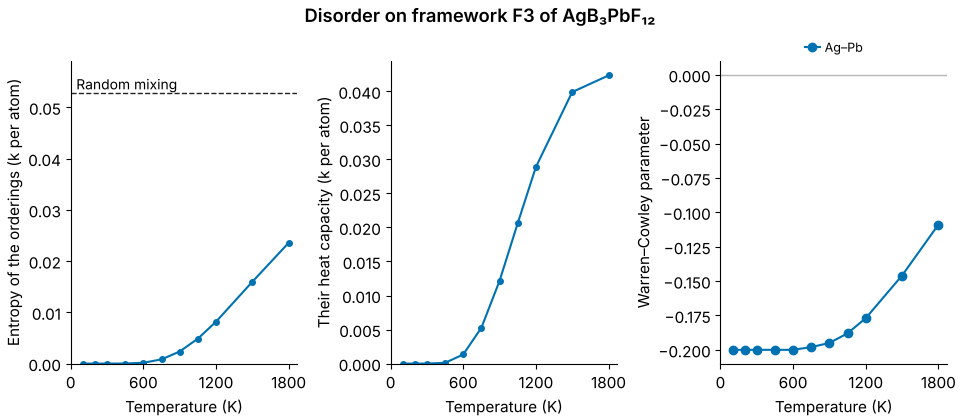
The orderings of framework F3 in equilibrium, without vibrations. Their entropy is 0.000 k per atom at 300 K and 0.002 at 900 K, against 0.053 for random mixing. A negative Warren–Cowley parameter means that unlike neighbours are commoner than by chance.

The lowest ordering of F3:
P-1; a 4.968, b 9.166, c 11.047, α 66.9, β 87.4, γ 88.2
Ag 2i 0.278 0.251 0.692
B 2i 0.245 0.306 0.991
B 2i 0.229 0.997 0.362
B 2i 0.786 0.507 0.654
Pb 2i 0.716 0.274 0.254
F 2i 0.717 0.110 0.512
F 2i 0.022 0.030 0.675
F 2i 0.433 0.990 0.274
F 2i 0.956 0.759 0.912
F 2i 0.517 0.685 0.949
F 2i 0.058 0.550 0.644
F 2i 0.653 0.605 0.543
F 2i 0.339 0.473 0.236
F 2i 0.774 0.350 0.671
F 2i 0.224 0.154 0.357
F 2i 0.164 0.460 0.908
F 2i 0.286 0.214 0.918
Ag has 7 F at 2.39–2.77 Å; B has 4 F at 1.38–1.41 Å; Pb has 10 F at 2.46–2.92 Å.
Volume 13.60 Å³/atom. Energy +4.4 meV/atom.

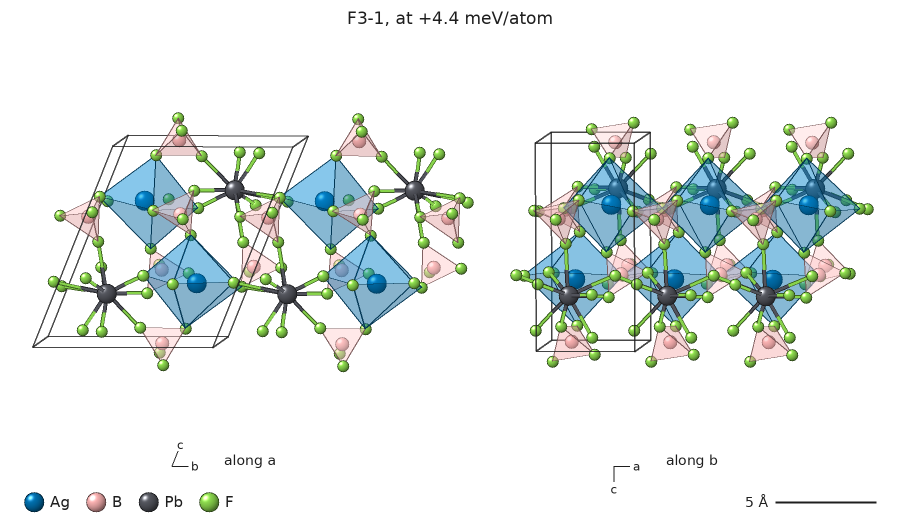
F3-1, at +4.4 meV/atom, seen along a (left) and along b (right), with its conventional cell outlined. Polyhedra are drawn round Ag and B.

The special quasirandom structure of F3, relaxed:
P1; a 5.052, b 8.868, c 10.485, α 72.2, β 86.3, γ 88.1
Ag 0.239 0.242 0.680
Ag 0.255 0.723 0.789
B 0.308 0.277 0.969
B 0.743 0.705 0.034
B 0.240 0.004 0.343
B 0.736 0.007 0.608
B 0.763 0.513 0.690
B 0.221 0.496 0.340
Pb 0.710 0.737 0.393
Pb 0.740 0.285 0.223
F 0.697 0.139 0.496
F 0.963 0.024 0.668
F 0.463 0.003 0.256
F 0.514 0.988 0.697
F 0.922 0.793 0.939
F 0.493 0.712 0.989
F 0.561 0.281 0.019
F 0.121 0.257 0.079
F 0.971 0.566 0.590
F 0.524 0.574 0.625
F 0.365 0.413 0.448
F 0.329 0.465 0.225
F 0.789 0.575 0.792
F 0.761 0.350 0.729
F 0.215 0.151 0.362
F 0.952 0.455 0.360
F 0.260 0.418 0.871
F 0.296 0.152 0.919
F 0.834 0.543 0.076
F 0.735 0.755 0.150
F 0.235 0.659 0.325
F 0.279 0.882 0.461
F 0.767 0.871 0.564
F 0.007 0.975 0.288
Ag has 5 or 6 F at 2.41–2.74 Å; B has 4 F at 1.37–1.44 Å; Pb has 7 or 10 F at 2.37–2.85 Å (uncounted ones from 2.92).
Volume 13.12 Å³/atom. Energy +17.7 meV/atom.

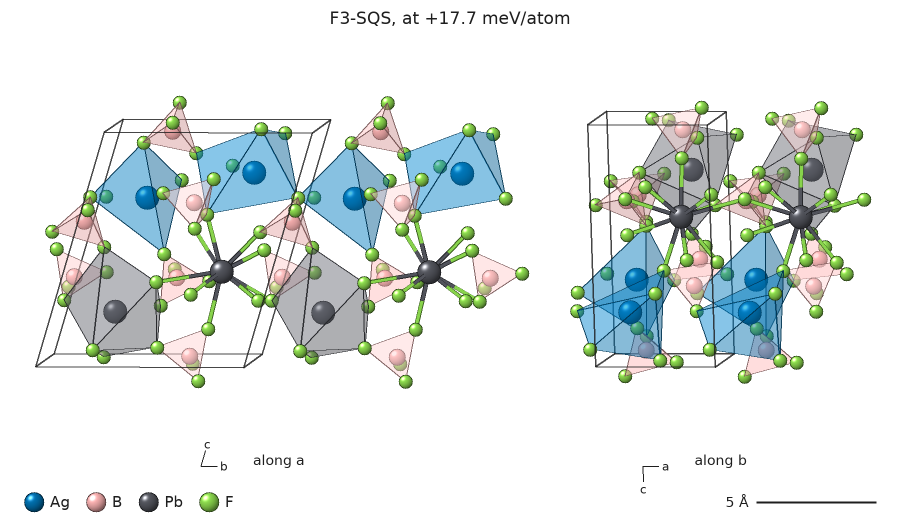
F3-SQS, at +17.7 meV/atom, seen along a (left) and along b (right), with its conventional cell outlined. Polyhedra are drawn round Ag, B and Pb where four to nine neighbours enclose it.

## Competing phases

86 phases of these elements were relaxed in the same potential. They are known or predicted structures, some with an element swapped. The lowest mixture of them with the composition AgB3PbF12, by shares of the atoms, with formation energies in eV per atom:
0.3529 of AgBF4 (Pnma), -2.4993
0.6471 of B2PbF8 (P-1), -2.9231
The mixture's formation energy is -2.7736 and that of the lowest state of AgB3PbF12 is -2.7697 eV per atom, so the crystal lies 3.8 meV/atom above the mixture at 0 K, without zero-point energy. At 0 K in this potential, AgB3PbF12 is unstable against decomposition into AgBF4 and B2PbF8. A competing phase that the list lacks would raise that height.

Other phases, with the space group that each started in, its formation energy in eV per atom and its height in meV per atom above that mixture's plane, which isn't unique, as the mixture has fewer phases than elements:
BF3 (P-1) -2.998, 0
Ag (Fm-3m) 0.000, 0
Ag (P63/mmc) 0.001, +2
Ag (P63/mmc) 0.004, +4
B2PbF8 (C2) -2.907, +17
BPb3F9 (P21/c) -2.580, +227
Ag5B2F12 (P-1) -1.950, +261
Ag8Pb (I4/mmm) 0.037, +278
Ag2F (P-3m1) -0.715, +286
Ag5F2 (C2/m) -0.547, +310
AgBF5 (P4/n) -2.214, +357
Ag2BF6 (P1) -1.954, +380
Ag3F2 (C2/m) -0.785, +416
PbF2 (Pnma) -2.305, +417
PbF2 (Fm-3m) -2.302, +420
PbF2 (Aea2) -2.302, +420
Ag4F3 (Cm) -0.853, +434
AgPbF3 (Pna21) -1.770, +464
AgPb3F7 (Cmcm) -2.033, +468
Ag3Pb2F7 (Cmc21) -1.632, +479
Ag2PbF4 (I41/amd) -1.543, +481
Ag6F5 (C2/m) -0.874, +490
Ag4F3 (Amm2) -0.783, +503
AgF (Fm-3m) -0.996, +505
AgF (P21/m) -0.996, +505
Ag6PbF8 (R-3) -1.229, +516
Pb3F7 (P-1) -2.226, +524
Pb7F17 (P1) -2.205, +552
Pb5F12 (P21/c) -2.184, +571
Pb2F5 (Cmcm) -2.188, +574
Ag5PbF8 (I-4m2) -1.262, +608
BF4 (P-1) -2.388, +612
Pb3F8 (Pc) -2.156, +617
Ag4PbF7 (Cm) -1.306, +626
Ag3PbF6 (Cmmm) -1.385, +633
Pb3F8 (P21/c) -2.136, +637
AgPbF4 (I4/mcm) -1.718, +644
Ag3PbF7 (Cm) -1.456, +651
Ag4PbF8 (C2/m) -1.356, +658
Ag5F6 (C2/m) -0.974, +663
Ag3F4 (I-42d) -1.030, +685
Ag5F7 (P-1) -1.040, +711
PbF3 (C2/m) -2.077, +715
PbF3 (P42/mcm) -2.075, +717
Ag2PbF6 (Pnnm) -1.524, +717
Ag6PbF12 (R-3) -1.271, +739
Ag7PbF12 (Im-3) -1.168, +741
PbF3 (Fm-3m) -2.041, +751
Ag3F4 (P63/m) -0.952, +763
Ag2Pb (Fd-3m) 0.056, +777
PbF3 (P-1) -2.003, +789
Ag2F3 (R-3c) -1.008, +793
Ag5F8 (C2/m) -0.986, +862
Ag3F5 (C2/m) -1.012, +864
Ag2F3 (R-3c) -0.922, +879
AgF2 (Pbca) -1.061, +940
AgF2 (P21/c) -1.057, +944
AgPbF6 (P-1) -1.561, +961
PbF4 (I4/mmm) -1.835, +999
PbF4 (I41/amd) -1.833, +1001
Ag7Pb6 (R-3m) 0.060, +1058
Ag2F5 (P-1) -0.960, +1184
Ag3F8 (P21/c) -0.938, +1245
AgF3 (P6122) -0.856, +1395
AgPb2 (I4/mcm) 0.026, +1468
AgF3 (R-3c) -0.761, +1490
AgPb3 (I-42m) 0.056, +1678
AgPb4 (P4/nbm) 0.055, +1785
Pb (Fm-3m) 0.000, +2162
Pb (P63/mmc) 0.005, +2167
Pb (P63/mmc) 0.009, +2171
B (R-3m) 0.000, +2988
F2 (C2/c) 0.000, +3002
F2 (Cmce) 0.001, +3003
F2 (C2/m) 0.002, +3004
B (Pnnm) 0.027, +3015
B (R-3m) 0.051, +3039
B (P42/nnm) 0.135, +3124

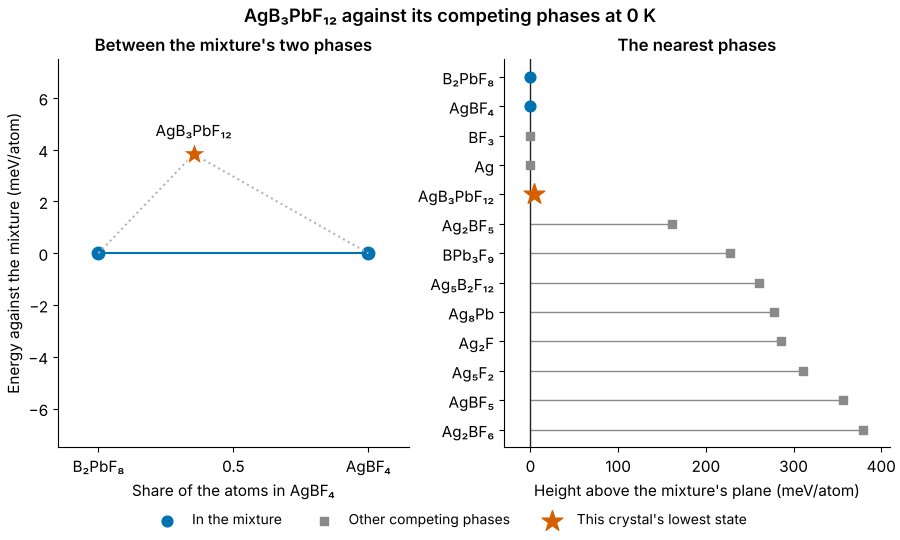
At 0 K the lowest state of AgB3PbF12 lies 3.8 meV/atom above the lowest mixture of the competing phases that were tried, which by shares of the atoms is 65% B2PbF8 and 35% AgBF4. On the right, the lowest form of each nearby phase is set against a plane through the mixture's energies. With fewer phases than elements that plane isn't unique, so the other phases' heights depend on its choice.

## The polymorphs against temperature

A polymorph is one ordered structure, or one framework with all its orderings, and states of nearly the same structure count as one. Its free energy is its static energy, with the free energy of its own orderings if it has any, plus harmonic vibrations, which for a framework are interpolated between those of up to three orderings. The symmetry copies of a framework's lowest ordering don't count as entropy in it. Polymorphs don't mix: at each temperature the crystal takes the one of lowest free energy. The harmonic estimate flatters floppy frameworks, above all when hot, and knows nothing of melting. Orderings are worked out for only a few frameworks at most, so any other polymorph has no entropy of mixing, and its free energy is an upper bound.

The polymorphs in order of free energy at 300 K, with the space group (at a tolerance of its own, so it can differ from the other tables') and the volume in Å³/atom of the lowest state, and the energy in meV per atom above the products: static, and then the free energy at 100, 300, 600 and 900 K:
S1, P21, 12.99: +3.8; +2.7, +1.1, +29.4, +106.2
F1, P-1, 13.70: +8.0; +6.4, +3.7, +30.1, +105.2 (orderings of one framework)
S13, P1, 13.04: +9.3; +7.7, +5.0, +31.5, +106.7
S16, P1, 13.05: +9.7; +8.1, +5.4, +31.8, +106.9
F3, P-1, 13.60: +8.2; +7.2, +5.6, +33.7, +110.4 (orderings of one framework)
S32, P1, 13.73: +10.9; +9.0, +5.6, +31.1, +105.3
S23, P1, 13.72: +10.5; +8.7, +5.6, +31.6, +106.2
S11, P1, 13.65: +9.2; +7.8, +5.7, +33.0, +108.9
S27, P1, 13.06: +10.7; +8.9, +5.8, +31.6, +106.1
S25, P1, 13.07: +10.5; +8.8, +5.9, +32.1, +106.9
S18, P1, 13.04: +10.1; +8.6, +6.1, +32.9, +108.2
S29, P1, 13.74: +10.8; +9.1, +6.1, +32.2, +107.0
S24, P-1, 13.03: +10.5; +8.9, +6.3, +32.8, +108.0
S15, P1, 13.65: +9.7; +8.4, +6.4, +34.0, +110.2
S51, P1, 13.07: +11.4; +9.8, +6.8, +33.1, +107.9
F2, P-1, 12.73: +8.2; +7.6, +7.1, +37.0, +115.3 (orderings of one framework)
S109, P21, 13.38: +12.9; +11.0, +7.6, +33.0, +106.9
S101, P-1, 12.91: +12.8; +11.3, +8.9, +36.0, +111.6
S9, P1, 12.36: +8.8; +8.9, +9.4, +40.8, +120.9
S14, P21, 12.23: +9.4; +9.4, +9.5, +40.5, +120.1
S260, P63, 13.38: +18.1; +15.6, +11.2, +34.6, +106.7 (its lowest state is S241)
S26, P-1, 11.66: +10.6; +11.2, +12.1, +44.5, +125.4
S262, P1, 13.30: +18.7; +17.2, +14.5, +41.0, +116.2
S212, P1, 12.56: +16.9; +16.9, +17.1, +48.1, +127.8
S183, P-62c, 12.87: +15.9; +16.3, +17.5, +50.1, +131.3

Would AgB3PbF12 split into other compounds? At each temperature in K, its lowest polymorph, that polymorph's free energy in meV per atom above the products', so that it splits where this is positive, and the reaction:
0 (static): S1, +3.8; AgB3PbF12 → AgBF4 + B2PbF8
100: S1, +2.7; AgB3PbF12 → AgBF4 + B2PbF8
200: S1, +1.9; AgB3PbF12 → AgBF4 + B2PbF8
300: S1, +1.1; AgB3PbF12 → AgBF4 + B2PbF8
450: S1, +3.0; 3 AgB3PbF12 → BPb3F9 + 3 AgBF4 + 5 BF3 (gas)
600: S1, +29.4; AgB3PbF12 → AgBF4 + PbF2 + 2 BF3 (gas)
750: F1, +62.6; AgB3PbF12 → AgF + PbF2 + 3 BF3 (gas)
900: F1, +105.2; AgB3PbF12 → AgF + PbF2 + 3 BF3 (gas)

In this potential, at 100, 200 and 300 K AgB3PbF12 is within 5 meV/atom of AgBF4 and B2PbF8, which is taken as too close to call; at 450 K it is within 5 meV/atom of AgBF4, BPb3F9 and BF3 gas, which is taken as too close to call; at 600 K it is unstable, and would split into AgBF4, PbF2 and BF3 gas; at 750 and 900 K it is unstable, and would split into AgF, PbF2 and BF3 gas. The products are the lowest mixture of the competing phases at each temperature, as ordered harmonic solids or ideal gases at 1 bar. There are no liquids, so a temperature at which a gas appears is rough. They form no solid solutions, which flatters a hot crystal. Nothing here says how fast it would split. B2PbF8 had over 1% of imaginary modes in a small supercell, which were counted as real, so the products' free energy is rough.

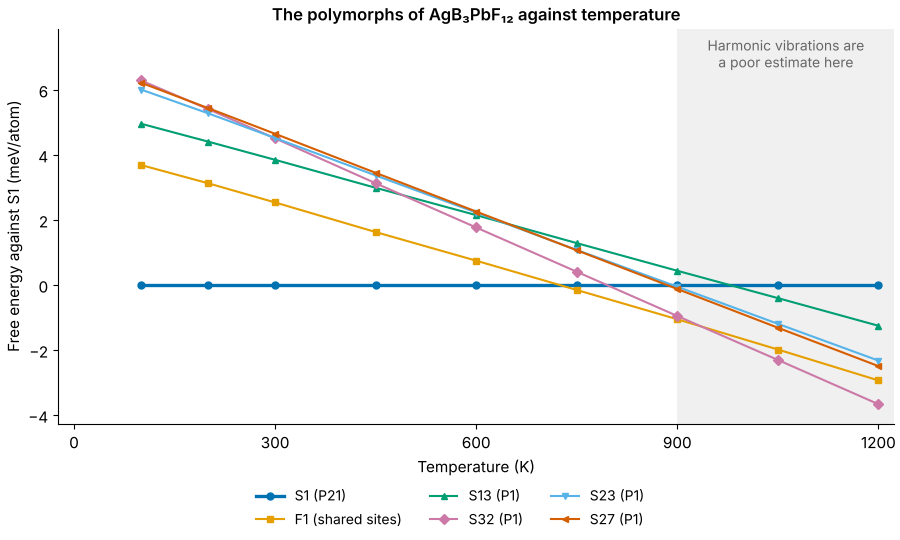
The free energies of the 6 polymorphs that come nearest to the lowest at some temperature up to 900 K, each with harmonic vibrations and any orderings of its own. The lowest is S1 from 100 to 600 K and F1 from 750 to 900 K. The next is F1 at 300 K, 2.5 meV/atom higher, and S32 at 900 K, 0.1 meV/atom higher.

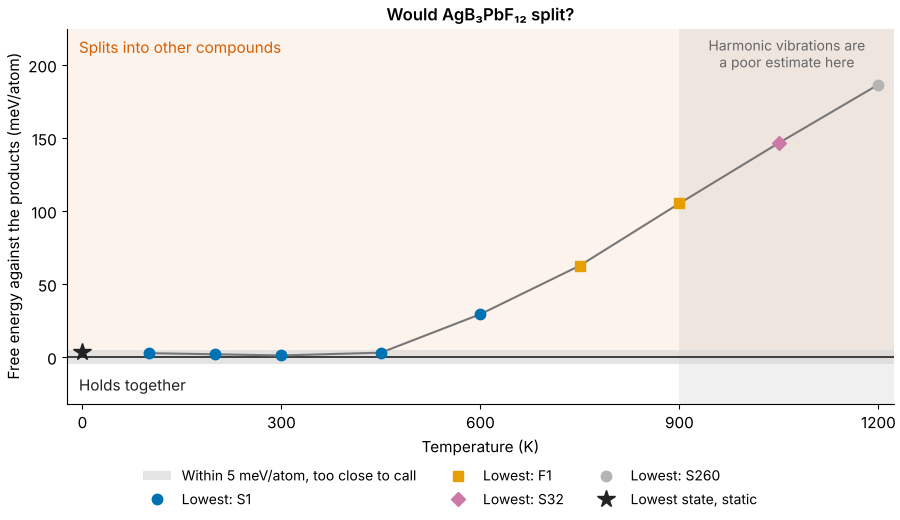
The free energy of the lowest polymorph against the lowest products at each temperature, in the learned potential with harmonic vibrations on both sides. It lies at +1.1 meV/atom at 300 K and +105.2 at 900 K. The products are AgBF4 and B2PbF8 at 300 K, and AgF, PbF2 and BF3 gas at 900 K. They form no solid solutions, and nothing is allowed to melt.
